# The electronic properties of each polymorph of Mn2Cu2Sn2O9

The nominal charges in Mn2Cu2Sn2O9 are Mn +4, Cu +1, Sn +4 and O -2. A search with a learned interatomic potential found its low states, of which a few were chosen to stand for the rest. The states were relaxed in DFT (VASP 6.6.1, r²SCAN+rVV10, PAW, a cutoff of 600 eV, no spin-orbit coupling and no U), keeping their symmetry. They were picked by the potential's energies, as the lowest states of the close polymorphs and of some unlike ones, with samples of the orderings, so some low states are left out. The relaxations used a coarser k-mesh than the final energies and bands. Spins started parallel, so other magnetic orders weren't tried here. A structure is given by its space group, its conventional cell in Å and degrees, and one atom of each site, with its Wyckoff position and fractional coordinates. Wave vectors and meshes refer to the primitive cell that was calculated, which isn't always the one printed. An atom's neighbours are those within 1.2 times the distance of its nearest, with each distance scaled by the two atoms' covalent radii, and any within the sum of those radii.

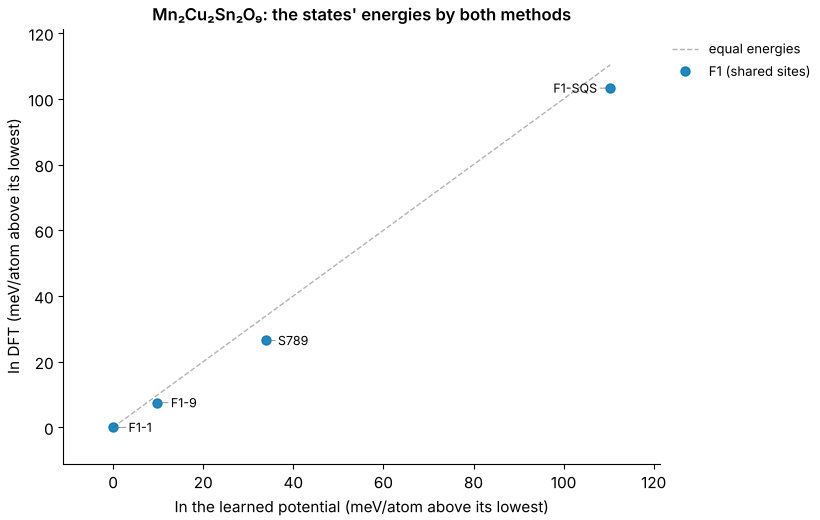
The static energies of the 4 states calculated in r²SCAN+rVV10 against the learned potential's, by polymorph. Both put F1-1 lowest. After a common shift the two differ by 3.2 meV/atom, as a root mean square.

## Each polymorph's properties

Each polymorph has its own properties, averaged over its own orderings and no others. An ordering's share is the potential's, for all the orderings that it stands for, times the Boltzmann factor of what DFT changes in the energy of its cell. Where one ordering's DFT energy is rough, its polymorph keeps the potential's shares, and DFT moves no weight. An error of 1 meV per atom in a large cell is several kT, so DFT's shares can fall on one ordering by chance, and the average under the potential's own shares follows in brackets. The spread is that over the orderings. The polymorphs' properties are for static structures, with no thermal expansion and no shift of the gap by vibrations.

Polymorph F1 at 1500 K: F1-9 86%, F1-1 14%. That is 1.3 effective orderings, and DFT moved 18% of the weight.
volume: 10.93 Å³/atom, spread 0.01 (10.92)
r²SCAN+rVV10 gap: 0.093 eV, spread 0.027 (0.079)
r²SCAN+rVV10 direct gap: 0.119 eV, spread 0.009 (0.114)
net moment: 0.400 μB/atom
mean inverse hole mass: 0.10 per electron mass, spread 0.02 (0.11)
mean inverse electron mass: 0.06 per electron mass, spread 0.04 (0.07)

Polymorph F1 at 1800 K: F1-9 95%, F1-1 5.0%. That is 1.1 effective orderings, and DFT moved 5.9% of the weight.
volume: 10.94 Å³/atom, spread 0.01 (10.93)
r²SCAN+rVV10 gap: 0.100 eV, spread 0.016 (0.095)
r²SCAN+rVV10 direct gap: 0.121 eV, spread 0.006 (0.120)
net moment: 0.400 μB/atom
mean inverse hole mass: 0.09 per electron mass, spread 0.01 (0.10)
mean inverse electron mass: 0.05 per electron mass, spread 0.02 (0.05)

The mean density of states of polymorph F1 at 300 K, per eV and atom, every 0.2 eV from -8 eV, with each ordering's valence top or Fermi level at 0:
0.03 0.11 0.29 0.40 0.46 0.52 0.60 0.64 0.69 0.72 0.73 0.72 0.74 0.77 0.79 0.88 0.88 0.83 0.85 0.84 0.86 0.84 0.87 0.72 0.66 0.78 0.88 1.01 0.89 0.68 0.80 0.79 0.62 0.75 0.54 0.38 0.22 0.20 0.14 0.15 0.12 0.24 0.24 0.11 0.08 0.20 0.26 0.31 0.29 0.34 0.48 0.45 0.28 0.24 0.20 0.25 0.33 0.39 0.26 0.19 0.17 0.17 0.16 0.13 0.11 0.04 0.03 0.14 0.22 0.22 0.17 0.17 0.16 0.24 0.23 0.27 0.32 0.30 0.33 0.28 0.24 0.25 0.31 0.28 0.26 0.31

The mean density of states of polymorph F1 at 900 K, per eV and atom, every 0.2 eV from -8 eV, with each ordering's valence top or Fermi level at 0:
0.04 0.10 0.28 0.40 0.46 0.52 0.60 0.65 0.69 0.72 0.74 0.73 0.74 0.77 0.79 0.87 0.87 0.84 0.85 0.85 0.86 0.85 0.86 0.74 0.68 0.80 0.94 1.03 0.92 0.74 0.76 0.75 0.62 0.71 0.51 0.36 0.22 0.20 0.13 0.14 0.12 0.24 0.24 0.12 0.08 0.18 0.27 0.31 0.28 0.32 0.43 0.44 0.31 0.28 0.23 0.24 0.31 0.37 0.28 0.22 0.19 0.18 0.16 0.14 0.10 0.05 0.05 0.12 0.22 0.21 0.15 0.17 0.17 0.24 0.25 0.29 0.32 0.29 0.31 0.28 0.25 0.25 0.30 0.28 0.26 0.30

